# Polymorphs under pressure: Ba2AuF7, polymorph S1

DFT here is VASP in r²SCAN+rVV10.

The nominal charges in Ba2AuF7 are Ba +2, Au +3 and F -1.

## The polymorphs of Ba2AuF7 under pressure

Pressure favours the denser polymorph, since its free energy rises at a rate equal to its volume. All are counted from S1, which has the lowest free energy at 300 K among those calculated in DFT, though it need not have the lowest static energy. To first order, one that lies ΔF above it and differs in volume by ΔV overtakes it at P = −ΔF/ΔV, where one GPa times one Å³ is 6.2415 meV. The static energy ΔE gives a second estimate, without vibrations or the orderings' entropy.

No new runs are needed for this. A static energy is that of the polymorph's lowest state, as it was relaxed for the ranking in r²SCAN+rVV10, with no spin–orbit coupling, and a volume is the mean over its states by their shares at 300 K. The free energies are those of the polymorphs' ranking, which adds the learned potential's harmonic vibrations and the orderings' entropy to DFT's energies. A relaxation settles a volume only roughly, so a ΔV within a chosen 0.5%, here 0.081 Å³/atom, is taken to leave the crossing unresolved.

| polymorph | volume (Å³/atom) | ΔV (Å³/atom) | ΔF at 300 K (meV/atom) | static ΔE (meV/atom) | crossing at 300 K (GPa) | static crossing (GPa) |
| --- | --- | --- | --- | --- | --- | --- |
| S1 | 16.206 | 0.000 | 0.00 | 0.00 | — | — |
| S2 | 16.207 | +0.001 | +1.08 | +0.53 | unresolved | unresolved |
| S5 | 16.313 | +0.107 | +1.50 | +6.84 | none | none |
| S6 | 16.293 | +0.087 | +2.00 | +6.84 | none | none |
| S4 | 16.241 | +0.035 | +5.74 | +5.09 | unresolved | unresolved |
| S7 | 16.377 | +0.171 | +6.01 | +8.70 | none | none |
| S3 | 16.308 | +0.102 | +6.15 | +5.93 | none | none |
| S8 | 16.336 | +0.130 | +6.72 | +8.15 | none | none |
| S19 | 16.407 | +0.201 | +6.91 | +11.00 | none | none |
| S33 | 16.491 | +0.285 | +11.54 | +14.43 | none | none |
| S31 | 16.510 | +0.304 | +11.57 | +14.26 | none | none |
| S90 | 16.572 | +0.366 | +14.63 | +19.08 | none | none |
| S96 | 16.462 | +0.256 | +22.53 | +24.31 | none | none |
| S205 | 16.602 | +0.396 | +23.78 | +28.52 | none | none |

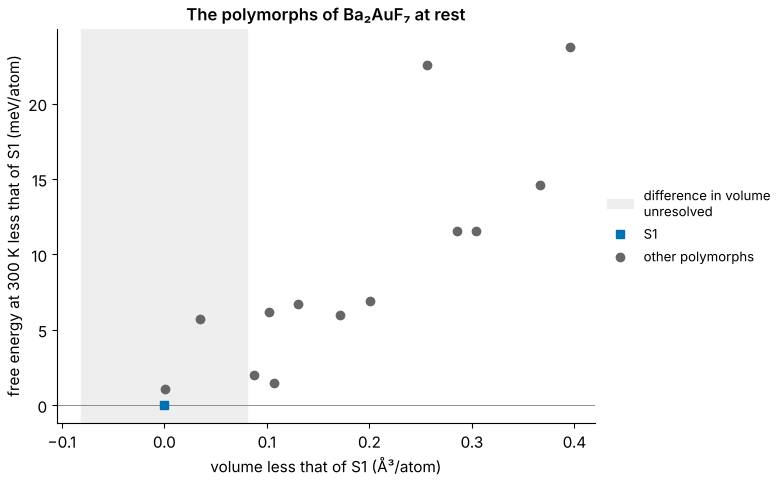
Each polymorph's free energy at 300 K against its static volume, both counted from those of S1. Pressure favours the points to the left.

First order neglects that two polymorphs may compress differently, so it holds only at a pressure that is small beside the bulk modulus. That of S1 is 47.4 GPa, and the order is followed to a fifth of it, 9.5 GPa. No polymorph that is more than 0.5% denser overtakes S1 at 300 K up to 9.5 GPa. Allowing for a volume that is up to 0.081 Å³/atom smaller than calculated, S2 might overtake S1 below 9.5 GPa.

### How far to trust it

The thermal terms are the learned potential's and harmonic, which is poor for a polymorph with soft modes, and nothing here measures their error. The volumes are static ones at rest, so thermal expansion is left out. Only polymorphs that were calculated in DFT are compared, so a denser one that is high at rest would be missed, and so would decomposition into other compounds.
